# The electronic structure of Ba3Sr2PbSe6O18, state by state (part 2 of 2)

The nominal charges in Ba3Sr2PbSe6O18 are Ba +2, Sr +2, Pb +2, Se +4 and O -2. A search with a learned interatomic potential found its low states, of which a few were chosen to stand for the rest. The states were relaxed in DFT (VASP 6.6.1, r²SCAN+rVV10, PAW, a cutoff of 600 eV, no spin-orbit coupling and no U), keeping their symmetry. They were picked by the potential's energies, as the lowest states of the close polymorphs and of some unlike ones, with samples of the orderings, so some low states are left out. The relaxations used a coarser k-mesh than the final energies and bands. A structure is given by its space group, its conventional cell in Å and degrees, and one atom of each site, with its Wyckoff position and fractional coordinates. Wave vectors and meshes refer to the primitive cell that was calculated, which isn't always the one printed. An atom's neighbours are those within 1.2 times the distance of its nearest, with each distance scaled by the two atoms' covalent radii, and any within the sum of those radii.

F2-99, an ordering of polymorph F2, has 60 atoms in the cell that was calculated.
Its relaxation, from the learned potential's structure, with the volume in Å³/atom, the pressure in GPa, the largest force in eV/Å and the energy in meV/atom above the last step's:
16.248 +2.04 1.288 +15.18
15.930 +3.14 1.256 +15.77
16.237 +1.42 0.780 +6.68
16.263 +0.77 0.405 +2.10
16.292 +0.22 0.358 +1.10
16.338 -0.11 0.501 +1.04
16.363 -0.18 0.260 +0.45
16.352 -0.01 0.386 +0.97
16.334 +0.10 0.225 +0.42
16.324 +0.10 0.247 +0.53
16.352 -0.06 0.127 +0.32
16.354 -0.10 0.195 +0.24
16.340 +0.06 0.157 +0.25
16.331 +0.06 0.192 +0.29
16.349 -0.04 0.124 +0.14
16.348 -0.06 0.175 +0.22
16.336 +0.07 0.143 +0.15
16.349 +0.02 0.170 +0.07
16.351 -0.06 0.177 +0.12
16.345 -0.06 0.132 +0.07
16.334 +0.03 0.069 +0.01
16.344 +0.03 0.067 +0.02
16.351 -0.04 0.038 0.00
Relaxed:
P1; a 8.953, b 10.646, c 10.698, α 104.0, β 93.7, γ 95.2
Ba 0.932 0.866 0.772
Ba 0.428 0.812 0.845
Ba 0.243 0.543 0.456
Ba 0.746 0.470 0.526
Ba 0.250 0.473 0.028
Ba 0.740 0.532 0.951
Sr 0.919 0.802 0.352
Sr 0.090 0.139 0.202
Sr 0.600 0.129 0.709
Sr 0.047 0.211 0.619
Pb 0.423 0.865 0.256
Pb 0.570 0.205 0.118
Se 0.600 0.784 0.556
Se 0.749 0.107 0.389
Se 0.577 0.561 0.255
Se 0.753 0.899 0.087
Se 0.922 0.440 0.227
Se 0.093 0.781 0.059
Se 0.907 0.231 0.926
Se 0.073 0.561 0.753
Se 0.266 0.111 0.896
Se 0.414 0.433 0.721
Se 0.237 0.944 0.521
Se 0.395 0.218 0.422
O 0.375 0.108 0.274
O 0.945 0.564 0.363
O 0.572 0.942 0.101
O 0.547 0.441 0.113
O 0.929 0.070 0.372
O 0.666 0.967 0.419
O 0.769 0.210 0.541
O 0.672 0.683 0.205
O 0.192 0.973 0.932
O 0.774 0.735 0.526
O 0.160 0.687 0.705
O 0.403 0.611 0.267
O 0.729 0.787 0.943
O 0.268 0.222 0.042
O 0.895 0.604 0.766
O 0.890 0.120 0.780
O 0.275 0.744 0.047
O 0.010 0.651 0.104
O 0.109 0.898 0.200
O 0.980 0.366 0.882
O 0.518 0.654 0.604
O 0.098 0.392 0.217
O 0.476 0.355 0.388
O 0.724 0.261 0.940
O 0.046 0.444 0.611
O 0.647 0.896 0.700
O 0.214 0.252 0.439
O 0.203 0.787 0.435
O 0.586 0.377 0.713
O 0.306 0.312 0.761
O 0.441 0.552 0.862
O 0.359 0.949 0.648
O 0.829 0.319 0.279
O 0.455 0.092 0.899
O 0.845 0.030 0.051
O 0.068 0.966 0.584
Ba has 8 to 10 O at 2.69–3.05 Å; Sr has 7 or 9 O at 2.50–3.01 Å (uncounted ones from 3.02); Pb has 6 or 7 O at 2.43–2.91 Å; Se has 3 O at 1.68–1.73 Å.
By those neighbours, the Ba polyhedra share corners and edges with one another and form sheets; the Sr polyhedra share edges with one another and form isolated groups; the Pb polyhedra share edges with one another and form isolated groups; no two Se share an anion. All the bonds between cations and anions together form a three-dimensional network.

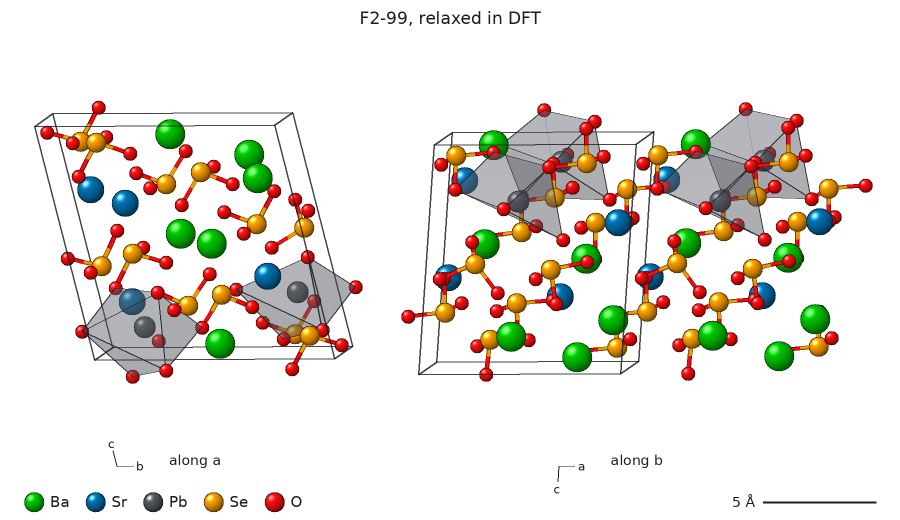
F2-99, relaxed in DFT, seen along a (left) and along b (right), with its conventional cell outlined. Polyhedra are drawn round Pb, and the bonds of Ba and Sr are left out.

Volume 16.35 Å³/atom. Energy +11.5 meV/atom above DFT's lowest, where the learned potential had +11.2 above its own lowest of these.
On the final k-mesh, 3×3×3, the largest force is 0.038 eV/Å.
The gap is 4.05 eV, and the smallest direct one 4.06 eV.
The valence top lies at k = (0.333, 0.333, 0.000) in the calculated cell's axes, and is 69% O p, 12% Se p, 9% Pb s and 5% Se s. Its inverse masses along x, y and z are -0.03, 0.04 and 0.33 per electron mass.
The conduction bottom lies at k = (0.000, 0.333, 0.333) in the calculated cell's axes, and is 38% O p, 22% Se p, 19% Pb p, 10% Se d and 6% O s. Its inverse masses along x, y and z are 0.26, 0.06 and 0.14 per electron mass.
The relaxation and the bands in r²SCAN+rVV10 took 9130 s on 60 CPU cores (Intel(R) Xeon(R) Processor).
In our DFT code, on that code's own k-mesh, r²SCAN without rVV10 gives a gap of 4.07 eV and the hybrid with 28.9% exact exchange 6.18 eV. That share is 1/ε∞, with ε∞ = 3.45 from r²SCAN's linear response for F1-1, since this one's own ε∞ wasn't calculated. Adding the shift gives 6.16 eV.
The density of states per eV and atom, smeared by 0.1 eV, against the energy in eV from the valence top. An orbital's share counts only what lies in the atoms' spheres. Energies with no states are left out. Columns: total, O p, Se p, Sr d, Pb s, Ba d.
-7.2: 0.01 0.00 0.00 0.00 0.01 0.00
-7.0: 0.15 0.03 0.01 0.00 0.06 0.00
-6.8: 0.15 0.03 0.01 0.00 0.06 0.00
-6.6: 0.02 0.00 0.00 0.00 0.01 0.00
-6.0: 0.01 0.00 0.00 0.00 0.00 0.00
-5.8: 0.35 0.15 0.08 0.00 0.00 0.00
-5.6: 0.93 0.40 0.21 0.00 0.00 0.00
-5.4: 0.91 0.39 0.21 0.00 0.00 0.00
-5.2: 0.69 0.31 0.16 0.00 0.00 0.00
-5.0: 0.73 0.34 0.17 0.00 0.00 0.00
-4.8: 0.71 0.33 0.16 0.00 0.01 0.00
-4.6: 0.43 0.19 0.10 0.00 0.00 0.00
-4.4: 0.59 0.25 0.14 0.00 0.00 0.00
-4.2: 0.51 0.21 0.12 0.00 0.01 0.00
-4.0: 0.14 0.06 0.03 0.00 0.01 0.00
-3.8: 0.01 0.00 0.00 0.00 0.00 0.00
-3.0: 0.07 0.04 0.00 0.00 0.00 0.00
-2.8: 0.50 0.30 0.01 0.00 0.00 0.00
-2.6: 0.79 0.49 0.01 0.00 0.00 0.00
-2.4: 0.97 0.61 0.01 0.01 0.00 0.00
-2.2: 1.06 0.69 0.01 0.01 0.00 0.00
-2.0: 0.67 0.44 0.00 0.00 0.00 0.00
-1.8: 0.62 0.41 0.00 0.00 0.00 0.00
-1.6: 1.00 0.68 0.01 0.01 0.00 0.00
-1.4: 1.23 0.85 0.01 0.01 0.00 0.00
-1.2: 1.26 0.89 0.01 0.01 0.00 0.00
-1.0: 1.17 0.83 0.02 0.00 0.00 0.00
-0.8: 0.85 0.58 0.03 0.00 0.01 0.00
-0.6: 0.65 0.40 0.05 0.00 0.01 0.00
-0.4: 0.55 0.32 0.05 0.00 0.01 0.00
-0.2: 0.44 0.25 0.04 0.00 0.01 0.00
0.0: 0.18 0.10 0.02 0.00 0.01 0.00
0.2: 0.01 0.01 0.00 0.00 0.00 0.00
4.0: 0.08 0.02 0.01 0.00 0.00 0.00
4.2: 0.19 0.04 0.03 0.00 0.00 0.00
4.4: 0.28 0.06 0.04 0.00 0.00 0.00
4.6: 0.30 0.07 0.05 0.00 0.00 0.00
4.8: 0.33 0.07 0.05 0.00 0.00 0.00
5.0: 0.34 0.07 0.05 0.00 0.00 0.01
5.2: 0.37 0.07 0.06 0.01 0.00 0.01
5.4: 0.37 0.07 0.06 0.01 0.00 0.01
5.6: 0.36 0.06 0.06 0.01 0.00 0.01
5.8: 0.43 0.07 0.06 0.01 0.00 0.01
6.0: 0.45 0.07 0.07 0.01 0.00 0.02
6.2: 0.42 0.07 0.06 0.01 0.00 0.02
6.4: 0.45 0.08 0.06 0.01 0.00 0.02
6.6: 0.46 0.08 0.06 0.02 0.00 0.02
6.8: 0.47 0.08 0.07 0.02 0.00 0.03
7.0: 0.52 0.09 0.07 0.03 0.00 0.03
7.2: 0.54 0.09 0.07 0.04 0.00 0.04
7.4: 0.49 0.08 0.06 0.04 0.00 0.04
7.6: 0.48 0.07 0.04 0.05 0.00 0.05
7.8: 0.55 0.08 0.04 0.05 0.00 0.06
8.0: 0.61 0.09 0.05 0.07 0.00 0.07
8.2: 0.70 0.09 0.06 0.10 0.00 0.08
8.4: 0.79 0.10 0.06 0.12 0.00 0.10
8.6: 0.78 0.09 0.06 0.12 0.00 0.11
8.8: 0.70 0.08 0.05 0.14 0.00 0.10

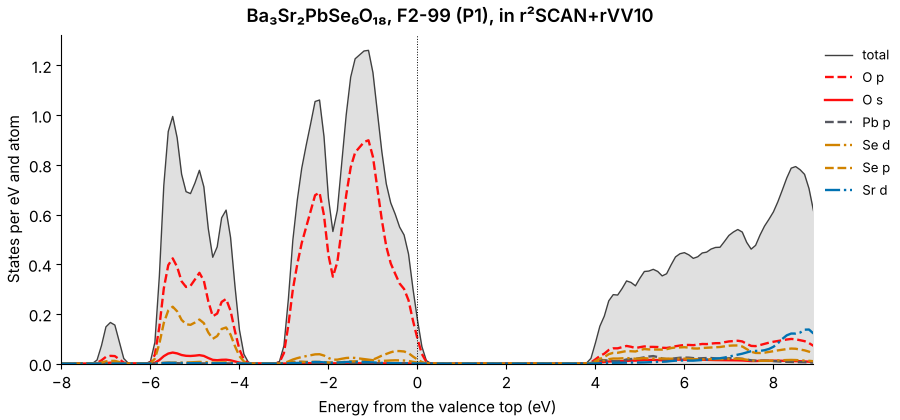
Density of states of F2-99, smeared by 0.1 eV. The gap on the k-mesh is 4.05 eV. The valence top has most weight on O p, and the conduction bottom on O p. No bands along a path were calculated for this cell of 60 atoms.

F3-1, one ordering of polymorph F3, has 60 atoms in the cell that was calculated.
Its relaxation, from the learned potential's structure, with the volume in Å³/atom, the pressure in GPa, the largest force in eV/Å and the energy in meV/atom above the last step's:
16.265 +1.68 0.681 +1.84
16.592 +0.58 0.669 +2.40
16.366 -0.05 0.057 +0.09
16.359 -0.12 0.155 +0.32
16.362 0.00 0.036 0.00
Relaxed:
P1; a 8.846, b 10.573, c 11.021, α 105.6, β 93.2, γ 96.9
Ba 0.026 0.997 0.793
Ba 0.851 0.734 0.382
Ba 0.358 0.661 0.460
Ba 0.184 0.401 0.048
Ba 0.693 0.329 0.128
Ba 0.518 0.068 0.713
Sr 0.679 0.391 0.540
Sr 0.204 0.326 0.627
Sr 0.016 0.060 0.207
Sr 0.541 0.994 0.294
Pb 0.352 0.724 0.870
Pb 0.875 0.666 0.962
Se 0.198 0.990 0.483
Se 0.186 0.774 0.181
Se 0.037 0.642 0.652
Se 0.015 0.428 0.349
Se 0.864 0.323 0.817
Se 0.852 0.108 0.513
Se 0.707 0.976 0.985
Se 0.681 0.761 0.680
Se 0.535 0.658 0.151
Se 0.517 0.441 0.844
Se 0.371 0.309 0.318
Se 0.349 0.095 0.013
O 0.219 0.083 0.638
O 0.084 0.760 0.576
O 0.371 0.935 0.467
O 0.003 0.807 0.197
O 0.658 0.634 0.545
O 0.761 0.889 0.626
O 0.044 0.737 0.804
O 0.874 0.445 0.744
O 0.204 0.576 0.655
O 0.833 0.464 0.367
O 0.991 0.301 0.213
O 0.092 0.556 0.294
O 0.379 0.403 0.471
O 0.209 0.114 0.411
O 0.037 0.267 0.799
O 0.668 0.137 0.527
O 0.834 0.998 0.366
O 0.933 0.253 0.492
O 0.715 0.070 0.137
O 0.559 0.783 0.082
O 0.879 0.916 0.987
O 0.499 0.799 0.695
O 0.162 0.663 0.034
O 0.270 0.918 0.159
O 0.551 0.749 0.307
O 0.417 0.430 0.243
O 0.704 0.596 0.141
O 0.332 0.467 0.860
O 0.497 0.327 0.699
O 0.589 0.584 0.813
O 0.887 0.414 0.972
O 0.750 0.095 0.908
O 0.538 0.244 0.319
O 0.168 0.132 0.033
O 0.323 0.972 0.874
O 0.428 0.225 0.962
Ba has 9 O at 2.71–3.08 Å; Sr has 8 O at 2.57–2.84 Å; Pb has 8 O at 2.56–2.86 Å; Se has 3 O at 1.69–1.72 Å.
By those neighbours, the Ba polyhedra share corners and edges with one another and form sheets; the Sr polyhedra share corners and edges with one another and form chains; the Pb polyhedra share corners and edges with one another and form chains; no two Se share an anion. All the bonds between cations and anions together form a three-dimensional network.

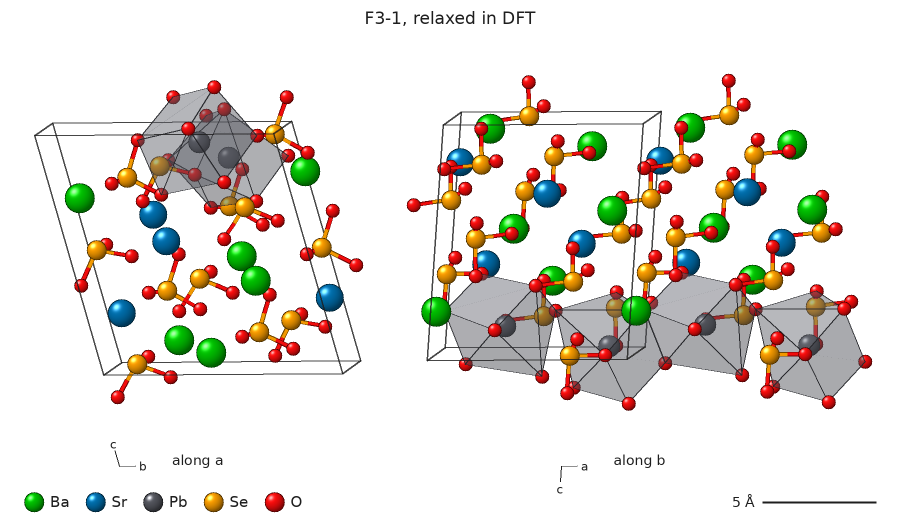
F3-1, relaxed in DFT, seen along a (left) and along b (right), with its conventional cell outlined. Polyhedra are drawn round Pb, and the bonds of Ba and Sr are left out.

Volume 16.36 Å³/atom. Energy +11.7 meV/atom above DFT's lowest, where the learned potential had +11.2 above its own lowest of these.
On the final k-mesh, 3×3×2, the largest force is 0.036 eV/Å.
The gap is 3.99 eV, and direct.
The valence top lies at k = (0.000, 0.000, 0.500) in the calculated cell's axes, and is 69% O p, 15% Pb s, 8% Se p, 4% Se s and 3% Se d. Its inverse masses along x, y and z are 0.28, 0.16 and 0.01 per electron mass.
The conduction bottom lies at k = (0.000, 0.000, 0.500) in the calculated cell's axes, and is 38% O p, 27% Se p, 14% Se d, 7% Pb p and 6% O s. Its inverse masses along x, y and z are 0.04, 0.47 and 0.36 per electron mass.
The relaxation and the bands in r²SCAN+rVV10 took 84 CPU core-hours.
In our DFT code, on that code's own k-mesh, r²SCAN without rVV10 gives a gap of 4.02 eV and the hybrid with 28.9% exact exchange 6.15 eV. That share is 1/ε∞, with ε∞ = 3.45 from r²SCAN's linear response for F1-1, since this one's own ε∞ wasn't calculated. Adding the shift gives 6.11 eV.
The density of states per eV and atom, smeared by 0.1 eV, against the energy in eV from the valence top. An orbital's share counts only what lies in the atoms' spheres. Energies with no states are left out. Columns: total, O p, Se p, Pb s.
-7.0: 0.05 0.01 0.00 0.02
-6.8: 0.11 0.02 0.01 0.04
-6.6: 0.10 0.02 0.01 0.04
-6.4: 0.06 0.01 0.00 0.03
-6.0: 0.02 0.01 0.00 0.00
-5.8: 0.30 0.13 0.07 0.00
-5.6: 0.89 0.38 0.21 0.00
-5.4: 1.06 0.45 0.25 0.00
-5.2: 0.71 0.31 0.16 0.00
-5.0: 0.68 0.32 0.15 0.00
-4.8: 0.70 0.33 0.16 0.00
-4.6: 0.41 0.18 0.10 0.00
-4.4: 0.60 0.26 0.14 0.00
-4.2: 0.45 0.19 0.10 0.01
-4.0: 0.17 0.07 0.04 0.01
-3.8: 0.02 0.01 0.01 0.00
-3.0: 0.07 0.04 0.00 0.00
-2.8: 0.41 0.25 0.00 0.00
-2.6: 0.85 0.53 0.01 0.00
-2.4: 1.05 0.66 0.01 0.00
-2.2: 1.03 0.66 0.01 0.00
-2.0: 0.58 0.38 0.00 0.00
-1.8: 0.60 0.40 0.00 0.00
-1.6: 1.11 0.75 0.01 0.00
-1.4: 1.21 0.84 0.01 0.00
-1.2: 1.26 0.89 0.01 0.00
-1.0: 1.06 0.76 0.01 0.00
-0.8: 0.72 0.50 0.02 0.01
-0.6: 0.76 0.48 0.05 0.01
-0.4: 0.69 0.41 0.07 0.01
-0.2: 0.43 0.25 0.04 0.02
0.0: 0.16 0.09 0.01 0.02
0.2: 0.01 0.00 0.00 0.00
3.8: 0.01 0.00 0.00 0.00
4.0: 0.10 0.02 0.01 0.00
4.2: 0.21 0.05 0.03 0.00
4.4: 0.25 0.05 0.04 0.00
4.6: 0.33 0.07 0.05 0.00
4.8: 0.29 0.06 0.05 0.00
5.0: 0.32 0.06 0.05 0.00
5.2: 0.39 0.07 0.06 0.00
5.4: 0.35 0.06 0.05 0.00
5.6: 0.40 0.07 0.06 0.00
5.8: 0.47 0.08 0.06 0.00
6.0: 0.45 0.08 0.06 0.00

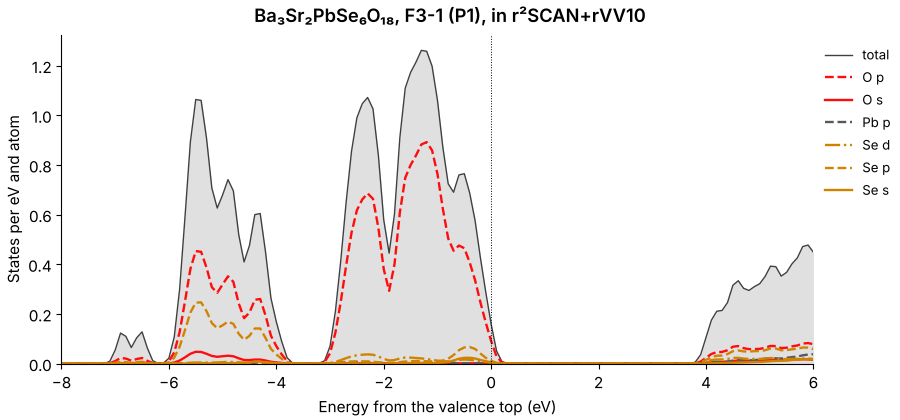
Density of states of F3-1, smeared by 0.1 eV. The gap on the k-mesh is 3.99 eV. The valence top has most weight on O p, and the conduction bottom on O p. No bands along a path were calculated for this cell of 60 atoms.

F3-376, an ordering of polymorph F3, has 60 atoms in the cell that was calculated.
Relaxed:
P1; a 8.849, b 10.670, c 10.925, α 105.4, β 92.8, γ 97.0
Ba 0.527 0.001 0.292
Ba 0.852 0.734 0.383
Ba 0.357 0.660 0.463
Ba 0.518 0.069 0.715
Ba 0.349 0.733 0.884
Ba 0.855 0.662 0.960
Sr 0.675 0.397 0.542
Sr 0.033 0.006 0.803
Sr 0.163 0.401 0.049
Sr 0.702 0.331 0.133
Pb 0.201 0.330 0.632
Pb 0.011 0.069 0.213
Se 0.199 0.984 0.485
Se 0.180 0.766 0.180
Se 0.037 0.647 0.651
Se 0.011 0.433 0.343
Se 0.859 0.316 0.817
Se 0.854 0.111 0.512
Se 0.719 0.990 0.983
Se 0.690 0.764 0.686
Se 0.536 0.651 0.153
Se 0.509 0.431 0.846
Se 0.364 0.316 0.316
Se 0.350 0.103 0.016
O 0.206 0.076 0.640
O 0.090 0.753 0.563
O 0.369 0.923 0.483
O 0.002 0.812 0.196
O 0.664 0.640 0.548
O 0.787 0.889 0.638
O 0.046 0.752 0.799
O 0.877 0.438 0.742
O 0.201 0.577 0.657
O 0.828 0.462 0.365
O 0.986 0.309 0.204
O 0.081 0.561 0.287
O 0.384 0.406 0.472
O 0.238 0.100 0.407
O 0.032 0.260 0.807
O 0.671 0.146 0.528
O 0.834 0.993 0.369
O 0.937 0.245 0.472
O 0.725 0.088 0.135
O 0.590 0.770 0.079
O 0.888 0.928 0.987
O 0.512 0.808 0.698
O 0.152 0.640 0.044
O 0.272 0.888 0.127
O 0.549 0.744 0.307
O 0.380 0.435 0.238
O 0.696 0.576 0.148
O 0.324 0.454 0.871
O 0.485 0.317 0.700
O 0.577 0.569 0.805
O 0.877 0.405 0.974
O 0.764 0.099 0.899
O 0.540 0.265 0.305
O 0.174 0.155 0.023
O 0.319 0.984 0.875
O 0.462 0.224 0.974
Ba has 9 O at 2.71–3.24 Å; Sr has 7 or 8 O at 2.58–3.00 Å; Pb has 7 or 8 O at 2.58–3.04 Å (uncounted ones from 3.10); Se has 3 O at 1.69–1.72 Å.
By those neighbours, the Ba polyhedra share corners and edges with one another and form sheets; the Sr polyhedra share edges with one another and form isolated groups; the Pb polyhedra share corners with one another and form isolated groups; no two Se share an anion. All the bonds between cations and anions together form a three-dimensional network.
Volume 16.39 Å³/atom. Energy +13.6 meV/atom above DFT's lowest, where the learned potential had +13.0 above its own lowest of these.
On the final k-mesh, 3×3×2, the largest force is 0.022 eV/Å.
The gap is 3.95 eV, and direct.
The valence top lies at k = (0.000, 0.000, 0.500) in the calculated cell's axes, and is 70% O p, 13% Pb s, 8% Se p, 4% Se s and 3% Se d. Its inverse masses along x, y and z are 0.17, 0.10 and 0.18 per electron mass.
The conduction bottom lies at k = (0.000, 0.000, 0.500) in the calculated cell's axes, and is 38% O p, 26% Se p, 14% Se d, 8% Pb p and 6% O s. Its inverse masses along x, y and z are 0.43, 0.54 and 0.29 per electron mass.
The relaxation and the bands in r²SCAN+rVV10 took 3135 s on 60 CPU cores (Intel(R) Xeon(R) Processor), not counting earlier runs of it.
In our DFT code, on that code's own k-mesh, r²SCAN without rVV10 gives a gap of 3.98 eV and the hybrid with 28.9% exact exchange 6.12 eV. That share is 1/ε∞, with ε∞ = 3.45 from r²SCAN's linear response for F1-1, since this one's own ε∞ wasn't calculated. Adding the shift gives 6.08 eV.

F3-89, an ordering of polymorph F3, has 60 atoms in the cell that was calculated.
Its relaxation, from the learned potential's structure, with the volume in Å³/atom, the pressure in GPa, the largest force in eV/Å and the energy in meV/atom above the last step's:
16.281 +2.17 1.069 +14.80
15.957 +3.35 1.056 +15.34
16.285 +1.67 0.859 +8.71
16.282 +1.04 0.552 +3.84
16.301 +0.59 0.308 +1.36
16.364 +0.10 0.395 +0.94
16.421 -0.24 0.281 +0.87
16.413 -0.26 0.390 +1.28
16.380 +0.07 0.315 +1.38
16.387 +0.11 0.258 +0.68
16.385 +0.09 0.274 +0.62
16.400 -0.14 0.496 +0.72
16.406 -0.12 0.341 +0.80
16.406 -0.07 0.400 +0.79
16.399 -0.05 0.198 +0.57
16.401 -0.12 0.324 +0.71
16.394 +0.03 0.203 +0.37
16.399 -0.07 0.188 +0.39
16.397 -0.06 0.257 +0.21
16.388 -0.04 0.399 +0.45
16.389 0.00 0.162 +0.15
16.389 +0.03 0.134 +0.07
16.401 -0.03 0.152 +0.12
16.404 -0.09 0.123 +0.03
16.399 -0.05 0.063 +0.02
16.388 -0.03 0.043 +0.01
16.382 -0.05 0.059 +0.01
16.377 0.00 0.071 +0.01
16.380 +0.04 0.025 0.00
Relaxed:
P1; a 8.846, b 10.640, c 10.875, α 104.3, β 93.3, γ 96.0
Ba 0.020 0.067 0.215
Ba 0.524 0.997 0.294
Ba 0.024 0.996 0.789
Ba 0.698 0.334 0.123
Ba 0.520 0.067 0.714
Ba 0.342 0.729 0.888
Sr 0.670 0.395 0.532
Sr 0.357 0.670 0.475
Sr 0.169 0.393 0.035
Sr 0.862 0.668 0.970
Pb 0.204 0.336 0.629
Pb 0.838 0.730 0.380
Se 0.209 0.992 0.484
Se 0.173 0.757 0.188
Se 0.037 0.655 0.650
Se 0.017 0.434 0.354
Se 0.867 0.326 0.805
Se 0.853 0.094 0.514
Se 0.709 0.987 0.983
Se 0.676 0.757 0.682
Se 0.541 0.658 0.156
Se 0.515 0.432 0.852
Se 0.366 0.323 0.308
Se 0.347 0.098 0.011
O 0.223 0.090 0.636
O 0.093 0.783 0.589
O 0.369 0.915 0.484
O 0.990 0.794 0.204
O 0.648 0.636 0.545
O 0.757 0.886 0.632
O 0.036 0.732 0.807
O 0.884 0.435 0.715
O 0.204 0.585 0.648
O 0.833 0.468 0.367
O 0.002 0.330 0.205
O 0.104 0.575 0.330
O 0.382 0.424 0.458
O 0.263 0.102 0.400
O 0.041 0.268 0.800
O 0.677 0.146 0.529
O 0.821 0.971 0.377
O 0.949 0.214 0.461
O 0.719 0.080 0.136
O 0.579 0.786 0.091
O 0.870 0.912 0.982
O 0.495 0.797 0.698
O 0.146 0.635 0.051
O 0.250 0.885 0.134
O 0.546 0.733 0.314
O 0.394 0.426 0.213
O 0.713 0.598 0.152
O 0.328 0.458 0.865
O 0.499 0.333 0.701
O 0.597 0.577 0.836
O 0.885 0.423 0.957
O 0.761 0.103 0.904
O 0.537 0.262 0.310
O 0.169 0.147 0.025
O 0.318 0.975 0.875
O 0.442 0.218 0.958
Ba has 9 O at 2.69–3.10 Å; Sr has 7 or 8 O at 2.56–2.94 Å; Pb has 7 or 9 O at 2.59–3.02 Å; Se has 3 O at 1.69–1.72 Å.
By those neighbours, the Ba polyhedra share corners and edges with one another and form sheets; the Sr polyhedra share edges with one another and form isolated groups; no two Pb share an anion; no two Se share an anion. All the bonds between cations and anions together form a three-dimensional network.

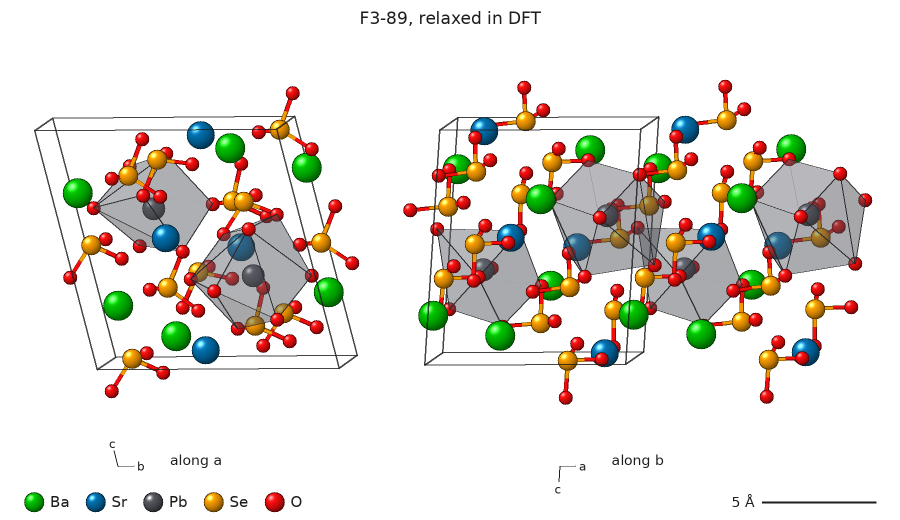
F3-89, relaxed in DFT, seen along a (left) and along b (right), with its conventional cell outlined. Polyhedra are drawn round Pb, and the bonds of Ba and Sr are left out.

Volume 16.38 Å³/atom. Energy +12.7 meV/atom above DFT's lowest, where the learned potential had +12.2 above its own lowest of these.
On the final k-mesh, 3×3×2, the largest force is 0.026 eV/Å.
The gap is 3.97 eV, and the smallest direct one 3.98 eV.
The valence top lies at k = (0.000, 0.000, 0.000) in the calculated cell's axes, and is 71% O p, 12% Se p, 8% Pb s, 5% Se s and 3% Se d. Its inverse masses along x, y and z are 0.02, 0.26 and 0.06 per electron mass.
The conduction bottom lies at k = (0.000, 0.000, 0.500) in the calculated cell's axes, and is 38% O p, 27% Se p, 14% Se d, 8% Pb p and 6% O s. Its inverse masses along x, y and z are 0.55, 0.60 and 0.55 per electron mass.
The relaxation and the bands in r²SCAN+rVV10 took 17770 s on 60 CPU cores (Intel(R) Xeon(R) Processor).
In our DFT code, on that code's own k-mesh, r²SCAN without rVV10 gives a gap of 4.01 eV and the hybrid with 28.9% exact exchange 6.16 eV. That share is 1/ε∞, with ε∞ = 3.45 from r²SCAN's linear response for F1-1, since this one's own ε∞ wasn't calculated. Adding the shift gives 6.12 eV.
The density of states per eV and atom, smeared by 0.1 eV, against the energy in eV from the valence top. An orbital's share counts only what lies in the atoms' spheres. Energies with no states are left out. Columns: total, O p, Se p, Sr d, Pb s, Ba d.
-6.8: 0.10 0.02 0.01 0.00 0.04 0.00
-6.6: 0.20 0.03 0.01 0.00 0.08 0.00
-6.4: 0.03 0.01 0.00 0.00 0.01 0.00
-5.8: 0.11 0.05 0.03 0.00 0.00 0.00
-5.6: 0.74 0.31 0.17 0.00 0.00 0.00
-5.4: 1.05 0.45 0.24 0.00 0.00 0.00
-5.2: 0.84 0.36 0.20 0.00 0.01 0.00
-5.0: 0.68 0.31 0.15 0.00 0.00 0.00
-4.8: 0.71 0.34 0.16 0.00 0.00 0.00
-4.6: 0.49 0.23 0.11 0.00 0.00 0.00
-4.4: 0.50 0.22 0.12 0.00 0.00 0.00
-4.2: 0.57 0.25 0.13 0.00 0.00 0.00
-4.0: 0.20 0.08 0.04 0.00 0.00 0.00
-3.8: 0.10 0.04 0.02 0.00 0.01 0.00
-3.6: 0.01 0.00 0.00 0.00 0.00 0.00
-3.0: 0.01 0.01 0.00 0.00 0.00 0.00
-2.8: 0.27 0.16 0.00 0.00 0.00 0.00
-2.6: 0.70 0.43 0.01 0.00 0.00 0.00
-2.4: 1.00 0.63 0.01 0.01 0.00 0.00
-2.2: 1.00 0.64 0.01 0.01 0.00 0.00
-2.0: 0.82 0.54 0.01 0.00 0.00 0.00
-1.8: 0.54 0.36 0.00 0.00 0.00 0.00
-1.6: 0.92 0.62 0.01 0.01 0.00 0.00
-1.4: 1.18 0.81 0.01 0.01 0.00 0.00
-1.2: 1.25 0.88 0.01 0.01 0.00 0.00
-1.0: 1.19 0.85 0.01 0.00 0.01 0.00
-0.8: 0.84 0.60 0.01 0.00 0.01 0.00
-0.6: 0.74 0.48 0.04 0.00 0.01 0.00
-0.4: 0.74 0.45 0.07 0.00 0.01 0.00
-0.2: 0.50 0.29 0.05 0.00 0.01 0.00
0.0: 0.28 0.16 0.03 0.00 0.02 0.00
0.2: 0.02 0.01 0.00 0.00 0.00 0.00
4.0: 0.08 0.02 0.01 0.00 0.00 0.00
4.2: 0.15 0.03 0.02 0.00 0.00 0.00
4.4: 0.22 0.05 0.03 0.00 0.00 0.00
4.6: 0.31 0.07 0.05 0.00 0.00 0.00
4.8: 0.32 0.06 0.05 0.00 0.00 0.00
5.0: 0.32 0.06 0.05 0.00 0.00 0.01
5.2: 0.42 0.07 0.06 0.01 0.00 0.01
5.4: 0.42 0.07 0.06 0.01 0.00 0.01
5.6: 0.40 0.07 0.06 0.01 0.00 0.01
5.8: 0.40 0.07 0.06 0.01 0.00 0.01
6.0: 0.41 0.07 0.06 0.01 0.00 0.01
6.2: 0.40 0.07 0.05 0.01 0.00 0.01
6.4: 0.37 0.06 0.05 0.01 0.00 0.02
6.6: 0.37 0.06 0.06 0.01 0.00 0.02
6.8: 0.48 0.08 0.07 0.02 0.00 0.03
7.0: 0.58 0.09 0.09 0.03 0.00 0.04
7.2: 0.52 0.08 0.08 0.03 0.00 0.04
7.4: 0.50 0.08 0.07 0.04 0.00 0.04
7.6: 0.49 0.08 0.05 0.05 0.00 0.04
7.8: 0.48 0.07 0.04 0.06 0.00 0.04
8.0: 0.57 0.08 0.05 0.07 0.00 0.06
8.2: 0.63 0.09 0.05 0.08 0.00 0.07
8.4: 0.68 0.09 0.06 0.10 0.00 0.08
8.6: 0.64 0.08 0.05 0.10 0.00 0.09

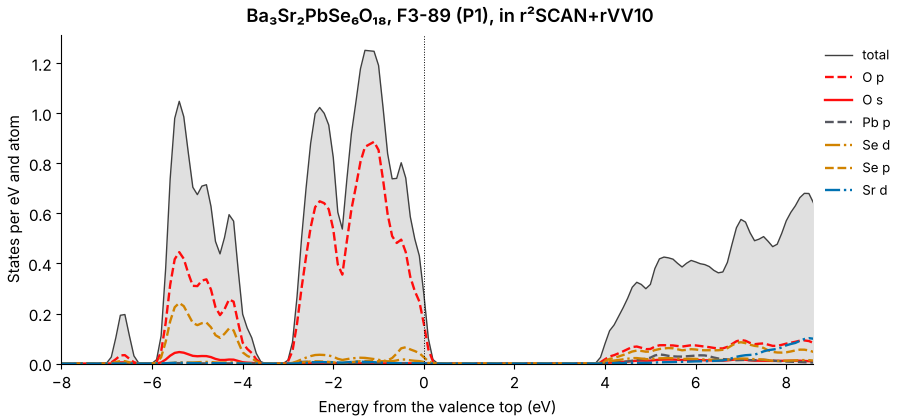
Density of states of F3-89, smeared by 0.1 eV. The gap on the k-mesh is 3.97 eV. The valence top has most weight on O p, and the conduction bottom on O p. No bands along a path were calculated for this cell of 60 atoms.

F3-920, an ordering of polymorph F3, has 60 atoms in the cell that was calculated.
Relaxed:
P1; a 8.892, b 10.685, c 10.779, α 104.8, β 93.4, γ 95.6
Ba 0.016 0.062 0.220
Ba 0.527 0.001 0.298
Ba 0.024 0.000 0.791
Ba 0.182 0.400 0.047
Ba 0.695 0.333 0.126
Ba 0.858 0.666 0.957
Sr 0.674 0.402 0.549
Sr 0.197 0.333 0.625
Sr 0.835 0.726 0.378
Sr 0.336 0.727 0.873
Pb 0.363 0.664 0.467
Pb 0.511 0.071 0.712
Se 0.216 0.998 0.490
Se 0.179 0.763 0.187
Se 0.034 0.657 0.644
Se 0.015 0.430 0.354
Se 0.873 0.324 0.807
Se 0.852 0.091 0.524
Se 0.706 0.992 0.979
Se 0.671 0.759 0.680
Se 0.532 0.653 0.148
Se 0.509 0.428 0.840
Se 0.378 0.327 0.322
Se 0.349 0.094 0.015
O 0.228 0.090 0.646
O 0.062 0.775 0.564
O 0.379 0.925 0.493
O 0.995 0.791 0.207
O 0.653 0.641 0.537
O 0.747 0.890 0.636
O 0.057 0.747 0.801
O 0.905 0.439 0.724
O 0.202 0.590 0.636
O 0.836 0.472 0.376
O 0.988 0.312 0.212
O 0.098 0.557 0.306
O 0.383 0.420 0.477
O 0.267 0.116 0.415
O 0.044 0.263 0.802
O 0.677 0.146 0.539
O 0.822 0.970 0.384
O 0.953 0.212 0.477
O 0.712 0.078 0.136
O 0.557 0.764 0.060
O 0.871 0.923 0.979
O 0.486 0.788 0.695
O 0.164 0.653 0.039
O 0.252 0.901 0.151
O 0.547 0.747 0.303
O 0.419 0.441 0.240
O 0.705 0.594 0.147
O 0.331 0.473 0.851
O 0.484 0.305 0.700
O 0.600 0.549 0.788
O 0.884 0.416 0.963
O 0.756 0.114 0.907
O 0.546 0.264 0.326
O 0.168 0.134 0.031
O 0.328 0.971 0.877
O 0.429 0.221 0.964
Ba has 9 O at 2.68–3.15 Å; Sr has 7 to 9 O at 2.58–3.10 Å (uncounted ones from 3.19); Pb has 8 or 9 O at 2.57–3.05 Å; Se has 3 O at 1.69–1.71 Å.
By those neighbours, the Ba polyhedra share corners and edges with one another and form sheets; the Sr polyhedra share corners and edges with one another and form chains; the Pb polyhedra share edges with one another and form isolated groups; no two Se share an anion. All the bonds between cations and anions together form a three-dimensional network.
Volume 16.36 Å³/atom. Energy +14.7 meV/atom above DFT's lowest, where the learned potential had +13.9 above its own lowest of these.
On the final k-mesh, 3×3×3, the largest force is 0.036 eV/Å.
The gap is 4.06 eV, and the smallest direct one 4.06 eV.
The valence top lies at k = (0.000, -0.333, 0.333) in the calculated cell's axes, and is 70% O p, 11% Pb s, 10% Se p, 4% Se s and 3% Se d. Its inverse masses along x, y and z are 0.19, 0.14 and 0.06 per electron mass.
The conduction bottom lies at k = (0.000, 0.000, 0.000) in the calculated cell's axes, and is 44% O p, 25% Se p, 16% Se d, 5% O s and 4% Pb p. Its inverse masses along x, y and z are 0.38, 0.55 and 0.08 per electron mass.
The relaxation and the bands in r²SCAN+rVV10 took 14574 s on 60 CPU cores (Intel(R) Xeon(R) Processor).
In our DFT code, on that code's own k-mesh, r²SCAN without rVV10 gives a gap of 4.09 eV and the hybrid with 28.9% exact exchange 6.24 eV. That share is 1/ε∞, with ε∞ = 3.45 from r²SCAN's linear response for F1-1, since this one's own ε∞ wasn't calculated. Adding the shift gives 6.21 eV.

F4-a, one ordering of polymorph F4, has 60 atoms in the cell that was calculated.
Relaxed:
P1; a 8.757, b 9.689, c 13.221, α 82.4, β 77.2, γ 64.8
Ba 0.148 0.010 0.656
Ba 0.370 0.531 0.683
Ba 0.210 0.518 0.984
Ba 0.814 0.043 0.331
Ba 0.061 0.498 0.348
Ba 0.900 0.564 0.686
Sr 0.032 0.025 0.014
Sr 0.308 0.016 0.340
Sr 0.512 0.523 0.365
Sr 0.499 0.053 0.997
Pb 0.653 0.033 0.652
Pb 0.731 0.519 0.021
Se 0.689 0.798 0.183
Se 0.443 0.760 0.865
Se 0.700 0.284 0.822
Se 0.815 0.313 0.507
Se 0.637 0.787 0.484
Se 0.049 0.280 0.166
Se 0.259 0.766 0.176
Se 0.890 0.861 0.843
Se 0.241 0.205 0.825
Se 0.339 0.272 0.505
Se 0.116 0.777 0.498
Se 0.562 0.283 0.161
O 0.565 0.989 0.185
O 0.504 0.301 0.045
O 0.836 0.312 0.374
O 0.569 0.742 0.285
O 0.779 0.175 0.136
O 0.669 0.455 0.756
O 0.502 0.284 0.833
O 0.345 0.914 0.941
O 0.274 0.760 0.820
O 0.814 0.159 0.724
O 0.628 0.799 0.614
O 0.597 0.366 0.537
O 0.529 0.974 0.449
O 0.325 0.739 0.504
O 0.468 0.615 0.959
O 0.965 0.476 0.149
O 0.631 0.760 0.077
O 0.831 0.478 0.518
O 0.148 0.956 0.208
O 0.159 0.228 0.042
O 0.420 0.306 0.379
O 0.230 0.677 0.295
O 0.209 0.253 0.229
O 0.165 0.393 0.787
O 0.065 0.167 0.835
O 0.827 0.949 0.958
O 0.688 0.911 0.813
O 0.358 0.114 0.711
O 0.034 0.784 0.630
O 0.187 0.213 0.489
O 0.045 0.968 0.463
O 0.840 0.770 0.429
O 0.943 0.674 0.876
O 0.568 0.458 0.170
O 0.112 0.752 0.115
O 0.212 0.458 0.541
Ba has 6 to 9 O at 2.57–3.17 Å; Sr has 7 or 8 O at 2.43–2.91 Å; Pb has 3 or 4 O at 2.28–2.60 Å; Se has 3 O at 1.68–1.74 Å.
By those neighbours, the Ba polyhedra share corners, edges and faces with one another and form a three-dimensional network; the Sr polyhedra share corners and edges with one another and form chains; no two Pb share an anion; no two Se share an anion. All the bonds between cations and anions together form a three-dimensional network.
Volume 16.48 Å³/atom. Energy +64.3 meV/atom above DFT's lowest, where the learned potential had +66.3 above its own lowest of these.
On the final k-mesh, 3×3×2, the largest force is 0.026 eV/Å.
The gap is 4.09 eV, and the smallest direct one 4.12 eV.
The valence top lies at k = (0.000, 0.333, 0.500) in the calculated cell's axes, and is 69% O p, 17% Se p and 7% Se s. Its inverse masses along x, y and z are 0.64, 0.05 and 0.06 per electron mass.
The conduction bottom lies at k = (0.000, 0.000, 0.500) in the calculated cell's axes, and is 30% O p, 19% Se p, 19% Pb p, 8% O s and 6% Se d. Its inverse masses along x, y and z are 0.20, 0.65 and 0.01 per electron mass.
The relaxation and the bands in r²SCAN+rVV10 took 300.37 CPU core-hours.
In our DFT code, on that code's own k-mesh, r²SCAN without rVV10 gives a gap of 4.12 eV and the hybrid with 28.9% exact exchange 6.22 eV. That share is 1/ε∞, with ε∞ = 3.45 from r²SCAN's linear response for F1-1, since this one's own ε∞ wasn't calculated. Adding the shift gives 6.19 eV.

F4-b, an ordering of polymorph F4, has 60 atoms in the cell that was calculated.
Relaxed:
P1; a 8.747, b 9.810, c 13.362, α 82.1, β 72.5, γ 63.9
Ba 0.952 0.094 0.017
Ba 0.307 0.028 0.342
Ba 0.546 0.528 0.330
Ba 0.402 0.533 0.678
Ba 0.237 0.522 0.021
Ba 0.810 0.054 0.357
Sr 0.173 0.008 0.657
Sr 0.475 0.077 0.986
Sr 0.070 0.574 0.331
Sr 0.944 0.511 0.638
Pb 0.695 0.967 0.664
Pb 0.767 0.527 0.970
Se 0.702 0.776 0.161
Se 0.412 0.807 0.853
Se 0.715 0.268 0.810
Se 0.861 0.306 0.495
Se 0.635 0.770 0.501
Se 0.024 0.319 0.165
Se 0.232 0.816 0.171
Se 0.901 0.828 0.858
Se 0.227 0.234 0.806
Se 0.351 0.275 0.508
Se 0.118 0.772 0.514
Se 0.516 0.273 0.177
O 0.525 0.936 0.146
O 0.571 0.275 0.043
O 0.964 0.233 0.371
O 0.639 0.763 0.294
O 0.708 0.260 0.197
O 0.717 0.409 0.720
O 0.500 0.291 0.835
O 0.299 0.947 0.947
O 0.249 0.803 0.808
O 0.830 0.108 0.733
O 0.642 0.737 0.631
O 0.645 0.354 0.498
O 0.485 0.954 0.507
O 0.321 0.740 0.526
O 0.457 0.647 0.931
O 0.979 0.497 0.198
O 0.647 0.640 0.128
O 0.872 0.478 0.475
O 0.096 0.005 0.188
O 0.023 0.347 0.032
O 0.450 0.218 0.381
O 0.241 0.767 0.299
O 0.247 0.237 0.145
O 0.190 0.393 0.729
O 0.043 0.207 0.818
O 0.810 0.946 0.962
O 0.705 0.857 0.834
O 0.375 0.089 0.721
O 0.016 0.741 0.641
O 0.172 0.232 0.541
O 0.029 0.967 0.508
O 0.831 0.790 0.449
O 0.956 0.653 0.919
O 0.379 0.461 0.204
O 0.081 0.753 0.163
O 0.245 0.468 0.487
Ba has 6 to 10 O at 2.57–3.24 Å (uncounted ones from 3.19); Sr has 7 or 8 O at 2.43–2.92 Å; Pb has 4 or 5 O at 2.25–2.66 Å; Se has 3 O at 1.69–1.75 Å.
By those neighbours, the Ba polyhedra share corners, edges and faces with one another and form sheets; the Sr polyhedra share corners and edges with one another and form isolated groups; no two Pb share an anion; no two Se share an anion. All the bonds between cations and anions together form a three-dimensional network.
Volume 16.37 Å³/atom. Energy +69.9 meV/atom above DFT's lowest, where the learned potential had +74.5 above its own lowest of these.
On the final k-mesh, 3×3×2, the largest force is 0.042 eV/Å.
The gap is 3.78 eV, and the smallest direct one 3.81 eV.
The valence top lies at k = (0.000, 0.000, 0.000) in the calculated cell's axes, and is 67% O p, 17% Se p, 8% Se s and 4% Pb s. Its inverse masses along x, y and z are 0.80, 0.19 and 0.60 per electron mass.
The conduction bottom lies at k = (0.333, 0.333, 0.000) in the calculated cell's axes, and is 47% Pb p, 24% O p, 9% Se p and 7% O s. Its inverse masses along x, y and z are 0.08, 0.16 and 0.13 per electron mass.
The relaxation and the bands in r²SCAN+rVV10 took 5011 s on 60 CPU cores (Intel(R) Xeon(R) Processor), not counting earlier runs of it.
In our DFT code, on that code's own k-mesh, r²SCAN without rVV10 gives a gap of 3.82 eV and the hybrid with 28.9% exact exchange 5.84 eV. That share is 1/ε∞, with ε∞ = 3.45 from r²SCAN's linear response for F1-1, since this one's own ε∞ wasn't calculated. Adding the shift gives 5.80 eV.

S1347, an ordered state, has 60 atoms in the cell that was calculated.
Relaxed:
P1; a 8.765, b 9.625, c 12.911, α 102.8, β 97.6, γ 108.8
Ba 0.611 0.822 0.931
Ba 0.279 0.322 0.760
Ba 0.392 0.163 0.070
Ba 0.608 0.300 0.435
Ba 0.275 0.827 0.268
Ba 0.417 0.681 0.567
Sr 0.067 0.668 0.910
Sr 0.942 0.319 0.092
Sr 0.074 0.187 0.406
Sr 0.958 0.815 0.611
Pb 0.734 0.641 0.233
Pb 0.760 0.167 0.743
Se 0.323 0.528 0.043
Se 0.347 0.461 0.291
Se 0.997 0.532 0.376
Se 0.009 0.462 0.628
Se 0.678 0.526 0.712
Se 0.683 0.457 0.956
Se 0.304 0.027 0.539
Se 0.342 0.962 0.792
Se 0.009 0.027 0.881
Se 0.990 0.961 0.132
Se 0.663 0.028 0.208
Se 0.723 0.963 0.464
O 0.506 0.410 0.253
O 0.332 0.582 0.926
O 0.167 0.580 0.081
O 0.323 0.894 0.903
O 0.101 0.654 0.685
O 0.579 0.332 0.660
O 0.139 0.904 0.085
O 0.987 0.569 0.252
O 0.857 0.086 0.920
O 0.001 0.403 0.744
O 0.789 0.648 0.000
O 0.224 0.334 0.994
O 0.831 0.392 0.917
O 0.688 0.095 0.097
O 0.523 0.582 0.749
O 0.677 0.412 0.077
O 0.433 0.153 0.852
O 0.899 0.339 0.337
O 0.502 0.916 0.753
O 0.303 0.089 0.425
O 0.139 0.069 0.575
O 0.333 0.402 0.405
O 0.088 0.155 0.180
O 0.563 0.837 0.149
O 0.166 0.417 0.584
O 0.013 0.079 0.763
O 0.850 0.598 0.418
O 0.984 0.911 0.251
O 0.840 0.154 0.511
O 0.211 0.832 0.492
O 0.535 0.974 0.438
O 0.695 0.583 0.597
O 0.506 0.083 0.242
O 0.722 0.905 0.580
O 0.440 0.653 0.345
O 0.913 0.834 0.830
Ba has 8 to 10 O at 2.68–3.17 Å; Sr has 8 or 9 O at 2.49–2.94 Å; Pb has 5 or 7 O at 2.49–2.85 Å; Se has 3 O at 1.67–1.72 Å.
By those neighbours, the Ba polyhedra share corners, edges and faces with one another and form sheets; the Sr polyhedra share corners and edges with one another and form chains; no two Pb share an anion; no two Se share an anion. All the bonds between cations and anions together form a three-dimensional network.
Volume 16.34 Å³/atom. Energy +14.9 meV/atom above DFT's lowest, where the learned potential had +15.1 above its own lowest of these.
On the final k-mesh, 3×3×2, the largest force is 0.016 eV/Å.
The gap is 4.04 eV, and the smallest direct one 4.07 eV.
The valence top lies at k = (0.000, 0.000, 0.000) in the calculated cell's axes, and is 72% O p, 14% Se p, 6% Se s, 4% Pb s and 3% Se d. Its inverse masses along x, y and z are 0.14, 0.09 and 0.13 per electron mass.
The conduction bottom lies at k = (0.333, 0.000, 0.500) in the calculated cell's axes, and is 36% O p, 24% Se p, 17% Pb p, 11% Se d and 6% O s. Its inverse masses along x, y and z are 0.19, 0.22 and 0.06 per electron mass.
The relaxation and the bands in r²SCAN+rVV10 took 80.48 CPU core-hours.
In our DFT code, on that code's own k-mesh, r²SCAN without rVV10 gives a gap of 4.05 eV and the hybrid with 28.9% exact exchange 6.19 eV. That share is 1/ε∞, with ε∞ = 3.45 from r²SCAN's linear response for F1-1, since this one's own ε∞ wasn't calculated. Adding the shift gives 6.17 eV.

S1369, an ordered state, has 60 atoms in the cell that was calculated.
Relaxed:
P1; a 9.181, b 9.662, c 11.060, α 91.2, β 90.9, γ 94.4
Ba 0.322 0.492 0.130
Ba 0.656 0.153 0.122
Ba 0.045 0.194 0.376
Ba 0.306 0.482 0.616
Ba 0.661 0.132 0.635
Ba 0.037 0.186 0.875
Sr 0.994 0.827 0.119
Sr 0.716 0.540 0.352
Sr 0.991 0.820 0.621
Sr 0.692 0.519 0.865
Pb 0.352 0.865 0.380
Pb 0.356 0.848 0.880
Se 0.767 0.913 0.379
Se 0.598 0.763 0.114
Se 0.086 0.599 0.370
Se 0.929 0.437 0.122
Se 0.505 0.268 0.400
Se 0.268 0.091 0.126
Se 0.763 0.900 0.881
Se 0.594 0.743 0.611
Se 0.091 0.583 0.874
Se 0.918 0.432 0.624
Se 0.429 0.245 0.866
Se 0.256 0.083 0.628
O 0.190 0.000 0.241
O 0.543 0.103 0.363
O 0.161 0.694 0.255
O 0.525 0.656 0.000
O 0.849 0.009 0.496
O 0.841 0.586 0.137
O 0.534 0.680 0.239
O 0.861 0.768 0.389
O 0.511 0.348 0.264
O 0.844 0.355 0.001
O 0.165 0.687 0.492
O 0.165 0.230 0.121
O 0.857 0.344 0.239
O 0.183 0.458 0.364
O 0.844 0.991 0.256
O 0.196 0.995 0.004
O 0.331 0.252 0.441
O 0.490 0.899 0.104
O 0.186 0.984 0.744
O 0.531 0.104 0.866
O 0.160 0.673 0.754
O 0.528 0.630 0.499
O 0.845 0.003 0.994
O 0.836 0.582 0.642
O 0.523 0.665 0.736
O 0.855 0.755 0.893
O 0.502 0.337 0.747
O 0.829 0.354 0.501
O 0.169 0.684 0.990
O 0.145 0.216 0.638
O 0.847 0.337 0.740
O 0.195 0.444 0.875
O 0.839 0.977 0.757
O 0.182 0.987 0.508
O 0.503 0.340 0.985
O 0.489 0.881 0.596
Ba has 8 to 10 O at 2.66–3.18 Å; Sr has 7 or 8 O at 2.51–2.87 Å; Pb has 7 or 8 O at 2.48–2.97 Å; Se has 3 O at 1.67–1.71 Å.
By those neighbours, the Ba polyhedra share corners, edges and faces with one another and form sheets; the Sr polyhedra share corners with one another and form chains; no two Pb share an anion; no two Se share an anion. All the bonds between cations and anions together form a three-dimensional network.
Volume 16.30 Å³/atom. Energy +17.3 meV/atom above DFT's lowest, where the learned potential had +17.8 above its own lowest of these.
On the final k-mesh, 3×3×2, the largest force is 0.043 eV/Å.
The gap is 4.23 eV, and direct to within 0.005 eV.
The valence top lies at k = (0.000, 0.333, 0.500) in the calculated cell's axes, and is 74% O p, 14% Se p, 5% Se s and 3% Se d. Its inverse masses along x, y and z are 0.26, 0.28 and 0.15 per electron mass.
The conduction bottom lies at k = (-0.333, 0.333, 0.500) in the calculated cell's axes, and is 39% O p, 29% Se p, 14% Se d, 6% O s and 5% Pb p. Its inverse masses along x, y and z are 0.12, 0.33 and 0.60 per electron mass.
The relaxation and the bands in r²SCAN+rVV10 took 52.95 CPU core-hours.
In our DFT code, on that code's own k-mesh, r²SCAN without rVV10 gives a gap of 4.22 eV and the hybrid with 28.9% exact exchange 6.45 eV. That share is 1/ε∞, with ε∞ = 3.45 from r²SCAN's linear response for F1-1, since this one's own ε∞ wasn't calculated. Adding the shift gives 6.46 eV.

S1380, an ordered state of polymorph S1379, has 60 atoms in the cell that was calculated.
Relaxed:
P1; a 9.313, b 9.702, c 12.053, α 78.7, β 82.1, γ 66.7
Ba 0.508 0.844 0.853
Ba 0.862 0.417 0.779
Ba 0.171 0.511 0.187
Ba 0.527 0.085 0.113
Ba 0.842 0.181 0.517
Ba 0.195 0.751 0.446
Sr 0.376 0.305 0.682
Sr 0.135 0.675 0.810
Sr 0.042 0.972 0.013
Sr 0.802 0.342 0.143
Pb 0.699 0.645 0.344
Pb 0.473 0.009 0.482
Se 0.845 0.674 0.014
Se 0.531 0.578 0.610
Se 0.045 0.443 0.488
Se 0.837 0.797 0.632
Se 0.509 0.337 0.350
Se 0.196 0.247 0.943
Se 0.712 0.108 0.820
Se 0.503 0.462 0.966
Se 0.179 0.005 0.683
Se 0.865 0.912 0.275
Se 0.377 0.774 0.152
Se 0.169 0.130 0.299
O 0.673 0.960 0.632
O 0.105 0.492 0.596
O 0.331 0.066 0.677
O 0.010 0.253 0.985
O 0.158 0.402 0.838
O 0.183 0.916 0.822
O 0.523 0.124 0.864
O 0.653 0.525 0.961
O 0.843 0.714 0.772
O 0.334 0.934 0.051
O 0.579 0.641 0.714
O 0.686 0.833 0.021
O 0.339 0.624 0.963
O 0.770 0.159 0.928
O 0.997 0.735 0.006
O 0.676 0.921 0.314
O 0.827 0.068 0.171
O 0.853 0.580 0.151
O 0.189 0.790 0.196
O 0.316 0.196 0.294
O 0.508 0.381 0.107
O 0.003 0.604 0.387
O 0.244 0.305 0.049
O 0.354 0.501 0.352
O 0.004 0.290 0.295
O 0.434 0.827 0.261
O 0.665 0.392 0.339
O 0.345 0.586 0.655
O 0.488 0.732 0.503
O 0.514 0.253 0.491
O 0.857 0.458 0.534
O 0.987 0.859 0.628
O 0.171 0.049 0.440
O 0.668 0.268 0.719
O 0.907 0.970 0.384
O 0.021 0.166 0.687
Ba has 10 O at 2.66–3.15 Å; Sr has 7 O at 2.51–2.69 Å; Pb has 7 O at 2.55–2.81 Å; Se has 3 O at 1.67–1.73 Å.
By those neighbours, the Ba polyhedra share corners and faces with one another and form sheets; the Sr polyhedra share edges with one another and form isolated groups; the Pb polyhedra share edges with one another and form isolated groups; no two Se share an anion. All the bonds between cations and anions together form a three-dimensional network.
Volume 16.31 Å³/atom. Energy +16.5 meV/atom above DFT's lowest, where the learned potential had +20.1 above its own lowest of these.
On the final k-mesh, 3×3×2, the largest force is 0.021 eV/Å.
The gap is 3.91 eV, and the smallest direct one 3.99 eV.
The valence top lies at k = (0.000, 0.000, 0.000) in the calculated cell's axes, and is 70% O p, 16% Se p, 7% Se s and 3% Pb s. Its inverse masses along x, y and z are 0.44, 0.40 and 0.36 per electron mass.
The conduction bottom lies at k = (0.333, 0.000, 0.500) in the calculated cell's axes, and is 30% Pb p, 24% Se p, 23% O p, 10% O s and 7% Se d. Its inverse masses along x, y and z are 0.25, 0.37 and 0.08 per electron mass.
The relaxation and the bands in r²SCAN+rVV10 took 75.88 CPU core-hours.
In our DFT code, on that code's own k-mesh, r²SCAN without rVV10 gives a gap of 3.91 eV and the hybrid with 28.9% exact exchange 5.99 eV. That share is 1/ε∞, with ε∞ = 3.45 from r²SCAN's linear response for F1-1, since this one's own ε∞ wasn't calculated. Adding the shift gives 5.99 eV.

S18, one ordering of polymorph F1, has 60 atoms in the cell that was calculated.
Its relaxation, from the learned potential's structure, with the volume in Å³/atom, the pressure in GPa, the largest force in eV/Å and the energy in meV/atom above the last step's:
16.092 +1.74 0.660 +1.88
16.416 +0.70 0.647 +2.45
16.189 -0.04 0.056 +0.13
16.180 -0.09 0.104 +0.23
16.181 +0.03 0.021 0.00
Relaxed:
P-1; a 10.656, b 10.668, c 11.114, α 102.0, β 108.2, γ 117.2
Ba 2i 0.773 0.799 0.821
Ba 2i 0.270 0.960 0.481
Ba 2i 0.228 0.539 0.517
Sr 2i 0.274 0.625 0.150
Sr 2i 0.225 0.871 0.849
Pb 2i 0.723 0.714 0.181
Se 2i 0.949 0.534 0.234
Se 2i 0.046 0.790 0.088
Se 2i 0.457 0.708 0.916
Se 2i 0.547 0.967 0.765
Se 2i 0.959 0.876 0.580
Se 2i 0.545 0.628 0.418
O 2i 0.344 0.504 0.327
O 2i 0.943 0.758 0.439
O 2i 0.156 0.339 0.005
O 2i 0.575 0.400 0.990
O 2i 0.915 0.421 0.324
O 2i 0.573 0.084 0.912
O 2i 0.340 0.161 0.985
O 2i 0.920 0.412 0.087
O 2i 0.161 0.006 0.677
O 2i 0.583 0.082 0.677
O 2i 0.916 0.104 0.007
O 2i 0.569 0.753 0.559
O 2i 0.344 0.842 0.675
O 2i 0.446 0.593 0.776
O 2i 0.153 0.656 0.322
O 2i 0.579 0.734 0.322
O 2i 0.927 0.765 0.672
O 2i 0.064 0.917 0.225
Ba has 9 O at 2.74–3.09 Å; Sr has 7 or 9 O at 2.57–3.06 Å (uncounted ones from 3.11); Pb has 7 O at 2.53–2.88 Å; Se has 3 O at 1.69–1.72 Å.
By those neighbours, the Ba polyhedra share corners and edges with one another and form a three-dimensional network; the Sr polyhedra share corners and edges with one another and form isolated groups; the Pb polyhedra share edges with one another and form isolated groups; no two Se share an anion. All the bonds between cations and anions together form a three-dimensional network.

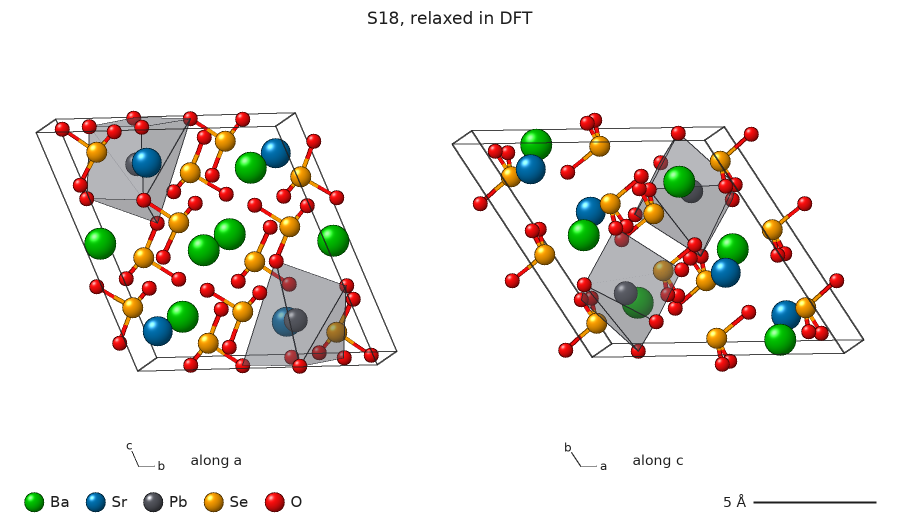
S18, relaxed in DFT, seen along a (left) and along c (right), with its conventional cell outlined. Polyhedra are drawn round Pb, and the bonds of Ba and Sr are left out.

Volume 16.18 Å³/atom. Energy +1.2 meV/atom above DFT's lowest, where the learned potential had +0.9 above its own lowest of these.
On the final k-mesh, 3×3×3, the largest force is 0.021 eV/Å.
The gap is 4.14 eV, and the smallest direct one 4.15 eV.
The valence top lies at k = (-0.333, 0.000, 0.333) in the calculated cell's axes, and is 71% O p, 13% Se p, 7% Pb s, 5% Se s and 3% Se d. Its inverse masses along x, y and z are 0.10, 0.38 and 0.38 per electron mass.
The conduction bottom lies at k = (0.000, 0.333, 0.333) in the calculated cell's axes, and is 42% O p, 27% Se p, 14% Se d, 6% O s and 5% Pb p. Its inverse masses along x, y and z are -0.06, 0.57 and 0.71 per electron mass.
The relaxation and the bands in r²SCAN+rVV10 took 72.38 CPU core-hours.
In our DFT code, on that code's own k-mesh, r²SCAN without rVV10 gives a gap of 4.17 eV and the hybrid with 29.0% exact exchange 6.35 eV. That share is 1/ε∞, with ε∞ = 3.45 from r²SCAN's linear response for this state. Adding the shift gives 6.33 eV.
The density of states per eV and atom, smeared by 0.1 eV, against the energy in eV from the valence top. An orbital's share counts only what lies in the atoms' spheres. Energies with no states are left out. Columns: total, O p, Se p, Pb s.
-7.0: 0.04 0.01 0.00 0.02
-6.8: 0.15 0.03 0.01 0.06
-6.6: 0.12 0.02 0.01 0.05
-6.4: 0.02 0.00 0.00 0.01
-5.8: 0.18 0.08 0.04 0.00
-5.6: 0.92 0.39 0.21 0.00
-5.4: 1.04 0.44 0.24 0.01
-5.2: 0.75 0.32 0.17 0.01
-5.0: 0.57 0.27 0.13 0.00
-4.8: 0.71 0.34 0.16 0.00
-4.6: 0.50 0.23 0.11 0.00
-4.4: 0.50 0.22 0.12 0.00
-4.2: 0.56 0.24 0.13 0.01
-4.0: 0.24 0.10 0.06 0.01
-3.8: 0.03 0.01 0.01 0.00
-3.0: 0.07 0.04 0.00 0.00
-2.8: 0.34 0.20 0.00 0.00
-2.6: 0.71 0.43 0.01 0.00
-2.4: 1.01 0.64 0.01 0.00
-2.2: 1.08 0.70 0.01 0.00
-2.0: 0.72 0.47 0.00 0.00
-1.8: 0.49 0.32 0.00 0.00
-1.6: 0.92 0.62 0.01 0.00
-1.4: 1.26 0.87 0.01 0.00
-1.2: 1.31 0.92 0.01 0.00
-1.0: 1.27 0.91 0.01 0.01
-0.8: 0.94 0.65 0.03 0.01
-0.6: 0.64 0.41 0.04 0.00
-0.4: 0.57 0.33 0.05 0.01
-0.2: 0.49 0.28 0.05 0.02
0.0: 0.19 0.11 0.02 0.01
0.2: 0.01 0.00 0.00 0.00
4.0: 0.02 0.01 0.00 0.00
4.2: 0.19 0.04 0.03 0.00
4.4: 0.32 0.07 0.05 0.00
4.6: 0.27 0.06 0.04 0.00
4.8: 0.26 0.05 0.04 0.00
5.0: 0.34 0.06 0.06 0.00
5.2: 0.35 0.06 0.05 0.00
5.4: 0.37 0.06 0.06 0.00
5.6: 0.35 0.06 0.05 0.00
5.8: 0.42 0.07 0.06 0.00
6.0: 0.45 0.08 0.06 0.00

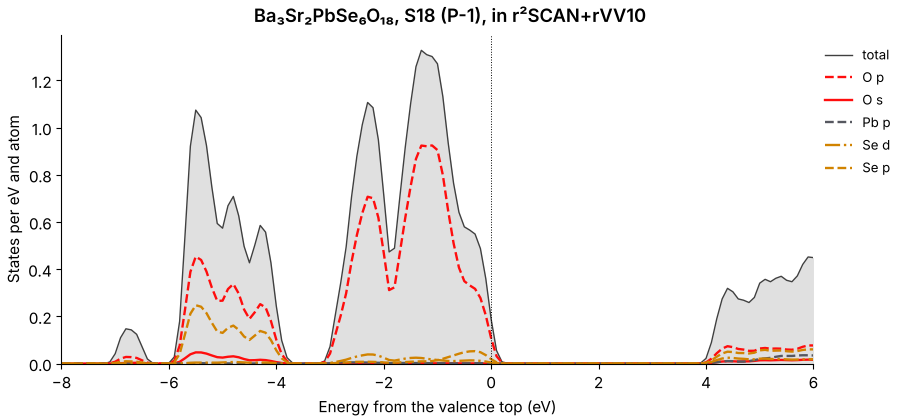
Density of states of S18, smeared by 0.1 eV. The gap on the k-mesh is 4.14 eV. The valence top has most weight on O p, and the conduction bottom on O p. No bands along a path were calculated for this cell of 60 atoms.
